# Absorption with the atoms in motion: GdTlSnS4, polymorph S1

The nominal charges in GdTlSnS4 are Gd +3, Tl +1, Sn +4 and S -2.

## Absorption with the atoms in motion, of GdTlSnS4 in polymorph S1

Structure: S1 (Pmc21), 28 atoms
Spins: collinear, with opposed sublattices (Gd↑, Gd↑, Gd↓, Gd↓), held fully ordered at every temperature; U − J: Gd 4.9 eV, from the calculation of the Hubbard U

Displacing a supercell's atoms lets light drive transitions that the static crystal forbids, by momentum or by symmetry, and it shifts and smears the allowed ones. So the independent-particle spectrum of the main supercell of 84 atoms, from the calculation of the gap against temperature, is compared at rest and as displaced for 300 K. Each is VASP's, in r²SCAN+rVV10+U at the held density, on a 2×2×2 mesh of 4 distinct wave vectors, with Gaussians of 0.1 eV. It is used up to 4.64 eV, within which the empty bands cover every transition. The density comes from one wave vector and the mesh need not have the crystal's symmetry, so directions that should be alike can differ a little.

### At rest

The least gap on the mesh is 1.6316 eV. VASP printed these diagonal components:

```
  frequency dependent IMAGINARY DIELECTRIC FUNCTION (independent particle, no local field effects) density-density
     E(ev)      X         Y         Z
    1.000000    0.000000    0.000000    0.000000
    1.100000    0.000000    0.000000    0.000000
    1.200000    0.000000    0.000000    0.000000
    1.300000    0.000000    0.000000    0.000001
    1.400000    0.000005    0.000082    0.000313
    1.500000    0.000405    0.006151    0.023046
    1.600000    0.006241    0.070351    0.242365
    1.700000    0.038498    0.217429    0.527939
    1.800000    0.147674    0.519967    0.763660
    1.900000    0.328182    1.117922    1.181769
    2.000000    0.498877    1.682307    2.050064
    2.100000    0.774688    1.600524    3.011888
    2.200000    1.080077    1.472001    3.005754
    2.300000    1.415343    1.470678    2.112485
    2.400000    2.253910    1.723827    2.518655
    2.500000    2.735235    2.854765    3.107216
    2.600000    2.660023    3.012813    2.953273
    2.700000    3.941073    3.380915    4.034080
    2.800000    4.705691    4.350701    4.412133
    2.900000    4.491729    5.157773    4.126916
    3.000000    3.758407    4.975143    4.606890
    3.100000    3.282105    4.817351    4.815027
    3.200000    3.291638    5.099255    4.953066
    3.300000    3.524639    4.487782    5.982626
    3.400000    4.588775    4.834274    6.757572
    3.500000    6.160503    6.861934    7.003955
    3.600000    6.145605    7.442491    6.521011
    3.700000    5.209466    6.242330    7.042645
    3.800000    5.641384    7.882079    8.762280
    3.900000    6.963072    9.149334   10.773534
    4.000000    6.664912    8.184351   10.416654
    4.100000    6.380204    7.733291    9.705688
    4.200000    6.701698    7.700091    8.994159
    4.300000    7.645508    9.268752    9.691413
    4.400000    7.566963   10.533222   11.048202
    4.500000    7.041990    9.628111    9.981230
    4.600000    7.852576    9.771221   10.289633
```

### At 300 K, pattern 1, forward

The least gap on the mesh is 1.3421 eV. VASP printed these diagonal components:

```
  frequency dependent IMAGINARY DIELECTRIC FUNCTION (independent particle, no local field effects) density-density
     E(ev)      X         Y         Z
    1.000000    0.000000    0.000000    0.000000
    1.100000    0.000006    0.000177    0.000165
    1.200000    0.000570    0.011704    0.011329
    1.300000    0.009323    0.118628    0.128077
    1.400000    0.047166    0.327359    0.402967
    1.500000    0.168061    0.694487    0.670148
    1.600000    0.403920    0.973848    1.221529
    1.700000    0.577526    1.016129    1.898342
    1.800000    0.914263    1.380504    2.224140
    1.900000    1.339315    1.715246    2.437804
    2.000000    1.492371    1.778507    2.468794
    2.100000    1.641296    1.908300    2.280088
    2.200000    2.198877    2.671858    3.180769
    2.300000    2.885692    3.423108    4.223979
    2.400000    3.088540    3.613240    4.329686
    2.500000    3.366910    3.725784    4.538443
    2.600000    3.745453    3.890686    4.561399
    2.700000    4.180665    3.980084    4.565605
    2.800000    3.924964    3.958672    4.978398
    2.900000    3.968323    4.103491    5.470292
    3.000000    4.280640    4.444326    5.783935
    3.100000    4.184973    4.761409    6.009352
    3.200000    4.519941    5.299393    6.361297
    3.300000    5.007399    5.830245    6.194741
    3.400000    5.300845    6.026637    6.343379
    3.500000    5.520195    6.564824    6.930531
    3.600000    5.454289    6.990643    7.023642
    3.700000    5.912668    7.333610    7.700089
    3.800000    6.301043    7.646952    8.423306
    3.900000    6.342683    7.729288    8.694505
    4.000000    6.768540    7.868762    8.833964
    4.100000    7.130990    8.319898    9.017656
    4.200000    7.264617    8.705647    9.211486
    4.300000    7.428490    9.176970    9.582964
    4.400000    7.701772    9.841846    9.450299
    4.500000    8.346342   10.103166    9.504376
    4.600000    9.313000   10.414487    9.877344
```

### At 300 K, pattern 1, reversed

The least gap on the mesh is 1.4358 eV. VASP printed these diagonal components:

```
  frequency dependent IMAGINARY DIELECTRIC FUNCTION (independent particle, no local field effects) density-density
     E(ev)      X         Y         Z
    1.000000    0.000000    0.000000    0.000000
    1.100000    0.000000    0.000000    0.000000
    1.200000    0.000009    0.000032    0.000187
    1.300000    0.000850    0.002744    0.014372
    1.400000    0.011941    0.037411    0.160461
    1.500000    0.050515    0.164471    0.381315
    1.600000    0.176096    0.514501    0.830104
    1.700000    0.398729    0.936989    1.273119
    1.800000    0.704660    1.253832    1.579473
    1.900000    1.001151    1.529866    2.105482
    2.000000    1.235007    1.572535    2.277300
    2.100000    1.648868    1.923419    2.530751
    2.200000    1.958338    2.370807    2.977042
    2.300000    2.212823    2.511222    2.955685
    2.400000    2.660375    2.777367    3.275869
    2.500000    3.224865    3.393427    3.643252
    2.600000    3.637078    3.535437    3.749323
    2.700000    3.738635    3.615193    3.939265
    2.800000    3.955288    4.267783    4.457962
    2.900000    4.276568    4.786033    5.039713
    3.000000    4.293578    4.923285    5.453361
    3.100000    4.353067    4.993741    5.860929
    3.200000    4.794647    5.262800    6.270483
    3.300000    5.289063    5.695625    7.009239
    3.400000    5.324199    6.201972    7.401938
    3.500000    5.455773    6.798171    7.561611
    3.600000    5.622653    7.279322    7.883328
    3.700000    5.830458    7.507707    7.977060
    3.800000    6.012802    7.524682    8.097718
    3.900000    6.267745    7.584888    8.446296
    4.000000    6.483667    7.757165    9.136925
    4.100000    6.856082    8.325937    9.532133
    4.200000    7.302640    8.790453    9.864463
    4.300000    7.375937    9.189841    9.878500
    4.400000    7.763390    9.402660    9.680803
    4.500000    8.932230    9.998515    9.838298
    4.600000   10.014825   10.447344    9.998525
```

### At 300 K, pattern 2, forward

The least gap on the mesh is 1.3758 eV. VASP printed these diagonal components:

```
  frequency dependent IMAGINARY DIELECTRIC FUNCTION (independent particle, no local field effects) density-density
     E(ev)      X         Y         Z
    1.000000    0.000000    0.000000    0.000000
    1.100000    0.000001    0.000028    0.000037
    1.200000    0.000220    0.003959    0.005267
    1.300000    0.006637    0.078295    0.106500
    1.400000    0.037798    0.245539    0.368662
    1.500000    0.106130    0.329486    0.636475
    1.600000    0.215186    0.559434    1.014535
    1.700000    0.410638    0.872619    1.609895
    1.800000    0.623559    1.080679    1.963934
    1.900000    0.886819    1.239248    2.461831
    2.000000    1.178111    1.597861    2.953564
    2.100000    1.614742    1.998143    2.820097
    2.200000    2.147832    2.465413    2.816962
    2.300000    2.708853    3.081158    3.376407
    2.400000    2.999562    3.495065    3.808507
    2.500000    3.022978    3.517618    3.892672
    2.600000    3.508267    3.919440    4.270857
    2.700000    4.052627    4.246239    4.444058
    2.800000    4.468747    4.579474    4.653672
    2.900000    4.292988    4.756821    5.217920
    3.000000    3.996798    5.111697    5.801502
    3.100000    4.169343    5.551125    5.918573
    3.200000    4.508107    5.789010    6.335215
    3.300000    5.022007    6.109407    6.808808
    3.400000    5.575321    6.465120    7.443292
    3.500000    5.587738    6.746195    7.733504
    3.600000    5.663963    7.007491    7.920995
    3.700000    5.709865    7.499615    8.426160
    3.800000    5.862800    7.927455    9.054512
    3.900000    6.013158    7.878090    8.968122
    4.000000    6.361117    7.481926    8.838608
    4.100000    6.725292    7.549425    8.891771
    4.200000    7.008372    8.152304    9.352704
    4.300000    7.228752    9.330274    9.767011
    4.400000    7.481792   10.108740    9.635802
    4.500000    7.814977   10.124899    9.600637
    4.600000    8.498944   10.423752    9.838628
```

### At 300 K, pattern 2, reversed

The least gap on the mesh is 1.4555 eV. VASP printed these diagonal components:

```
  frequency dependent IMAGINARY DIELECTRIC FUNCTION (independent particle, no local field effects) density-density
     E(ev)      X         Y         Z
    1.000000    0.000000    0.000000    0.000000
    1.100000    0.000000    0.000000    0.000000
    1.200000    0.000001    0.000051    0.000086
    1.300000    0.000199    0.004403    0.008365
    1.400000    0.005832    0.058125    0.128314
    1.500000    0.042056    0.185606    0.406216
    1.600000    0.111781    0.408568    0.632348
    1.700000    0.243274    0.778038    0.884385
    1.800000    0.473547    0.954608    1.592198
    1.900000    0.808638    1.050640    2.196427
    2.000000    1.246947    1.301419    2.342111
    2.100000    1.492771    1.699823    2.371510
    2.200000    1.743069    2.092957    2.533967
    2.300000    2.296869    2.616006    3.146188
    2.400000    2.413769    2.959853    3.251378
    2.500000    2.546107    3.162725    3.295882
    2.600000    3.022757    3.400355    3.574449
    2.700000    3.467346    3.846359    4.073237
    2.800000    3.808952    4.003482    4.582418
    2.900000    4.017068    3.847912    4.972179
    3.000000    3.909105    3.948100    5.288635
    3.100000    3.855830    4.492283    5.711974
    3.200000    4.217886    4.790505    5.841536
    3.300000    4.515326    5.166519    6.157594
    3.400000    4.858455    5.620100    6.612756
    3.500000    5.200218    5.947108    7.101675
    3.600000    5.501453    6.263781    7.433722
    3.700000    5.836697    6.699638    7.932073
    3.800000    6.183227    7.071360    8.436080
    3.900000    6.581928    7.632094    8.846037
    4.000000    6.468656    7.780053    9.115572
    4.100000    6.495562    7.668547    9.332448
    4.200000    7.118716    7.934832    9.645867
    4.300000    8.248005    8.613356    9.858204
    4.400000    9.145998    9.537214   10.032847
    4.500000    9.586681    9.682780    9.974126
    4.600000    9.734309    9.851069    9.909758
```

### The onset and the weight

VASP's data file has the same curves more finely. Averaged over the three directions, over steps of 0.02 eV, and over each pair of arrangements, they are:

```
E (eV), at rest, pattern 1, pattern 2
1.10 0.0000 0.0001 0.0000
1.12 0.0000 0.0002 0.0000
1.14 0.0000 0.0004 0.0001
1.16 0.0000 0.0010 0.0003
1.18 0.0000 0.0021 0.0007
1.20 0.0000 0.0041 0.0017
1.22 0.0000 0.0075 0.0035
1.24 0.0000 0.0129 0.0069
1.26 0.0000 0.0209 0.0127
1.28 0.0000 0.0318 0.0216
1.30 0.0000 0.0459 0.0343
1.32 0.0000 0.0631 0.0509
1.34 0.0000 0.0836 0.0708
1.36 0.0000 0.1074 0.0931
1.38 0.0000 0.1345 0.1167
1.40 0.0001 0.1647 0.1407
1.42 0.0004 0.1978 0.1654
1.44 0.0010 0.2331 0.1913
1.46 0.0023 0.2706 0.2194
1.48 0.0050 0.3107 0.2505
1.50 0.0101 0.3552 0.2845
1.52 0.0188 0.4063 0.3208
1.54 0.0323 0.4656 0.3589
1.56 0.0515 0.5335 0.3991
1.58 0.0766 0.6083 0.4426
1.60 0.1065 0.6866 0.4907
1.62 0.1390 0.7641 0.5445
1.64 0.1716 0.8368 0.6041
1.66 0.2028 0.9027 0.6679
1.68 0.2322 0.9618 0.7339
1.70 0.2614 1.0168 0.7997
1.72 0.2928 1.0714 0.8643
1.74 0.3289 1.1296 0.9274
1.76 0.3715 1.1942 0.9896
1.78 0.4210 1.2659 1.0519
1.80 0.4776 1.3430 1.1148
1.82 0.5411 1.4222 1.1785
1.84 0.6121 1.4996 1.2428
1.86 0.6913 1.5715 1.3079
1.88 0.7794 1.6347 1.3738
1.90 0.8765 1.6874 1.4406
1.92 0.9814 1.7288 1.5083
1.94 1.0915 1.7589 1.5762
1.96 1.2026 1.7794 1.6433
1.98 1.3100 1.7931 1.7082
2.00 1.4098 1.8043 1.7697
2.02 1.5006 1.8179 1.8264
2.04 1.5833 1.8394 1.8773
2.06 1.6599 1.8732 1.9223
2.08 1.7312 1.9226 1.9623
2.10 1.7949 1.9900 1.9996
2.12 1.8459 2.0759 2.0383
2.14 1.8785 2.1798 2.0835
2.16 1.8894 2.2988 2.1402
2.18 1.8792 2.4277 2.2122
2.20 1.8519 2.5593 2.3010
2.22 1.8132 2.6854 2.4052
2.24 1.7689 2.7989 2.5207
2.26 1.7247 2.8951 2.6413
2.28 1.6878 2.9729 2.7601
2.30 1.6680 3.0347 2.8700
2.32 1.6777 3.0857 2.9651
2.34 1.7291 3.1318 3.0413
2.36 1.8301 3.1790 3.0970
2.38 1.9797 3.2314 3.1334
2.40 2.1665 3.2913 3.1541
2.42 2.3698 3.3587 3.1649
2.44 2.5640 3.4317 3.1726
2.46 2.7252 3.5070 3.1842
2.48 2.8374 3.5805 3.2055
2.50 2.8961 3.6482 3.2407
2.52 2.9085 3.7070 3.2917
2.54 2.8911 3.7555 3.3581
2.56 2.8655 3.7943 3.4372
2.58 2.8543 3.8257 3.5248
2.60 2.8787 3.8532 3.6160
2.62 2.9550 3.8797 3.7061
2.64 3.0923 3.9073 3.7922
2.66 3.2885 3.9369 3.8730
2.68 3.5282 3.9688 3.9490
2.70 3.7843 4.0035 4.0215
2.72 4.0246 4.0418 4.0920
2.74 4.2215 4.0853 4.1610
2.76 4.3605 4.1355 4.2280
2.78 4.4443 4.1931 4.2914
2.80 4.4883 4.2575 4.3490
2.82 4.5127 4.3269 4.3986
2.84 4.5331 4.3988 4.4393
2.86 4.5556 4.4707 4.4713
2.88 4.5774 4.5405 4.4963
2.90 4.5912 4.6072 4.5175
2.92 4.5902 4.6697 4.5386
2.94 4.5719 4.7275 4.5633
2.96 4.5381 4.7795 4.5940
2.98 4.4943 4.8248 4.6317
3.00 4.4470 4.8628 4.6763
3.02 4.4021 4.8943 4.7264
3.04 4.3635 4.9219 4.7801
3.06 4.3337 4.9501 4.8359
3.08 4.3140 4.9840 4.8927
3.10 4.3057 5.0281 4.9499
3.12 4.3104 5.0849 5.0074
3.14 4.3293 5.1547 5.0653
3.16 4.3613 5.2356 5.1242
3.18 4.4028 5.3245 5.1846
3.20 4.4478 5.4182 5.2472
3.22 4.4908 5.5132 5.3131
3.24 4.5293 5.6061 5.3834
3.26 4.5662 5.6931 5.4591
3.28 4.6089 5.7707 5.5414
3.30 4.6665 5.8370 5.6303
3.32 4.7474 5.8927 5.7249
3.34 4.8574 5.9412 5.8224
3.36 5.0006 5.9882 5.9192
3.38 5.1796 6.0398 6.0112
3.40 5.3958 6.1005 6.0952
3.42 5.6462 6.1715 6.1695
3.44 5.9207 6.2499 6.2341
3.46 6.2000 6.3300 6.2904
3.48 6.4589 6.4054 6.3403
3.50 6.6712 6.4711 6.3860
3.52 6.8175 6.5258 6.4297
3.54 6.8881 6.5718 6.4738
3.56 6.8848 6.6141 6.5208
3.58 6.8173 6.6586 6.5732
3.60 6.7012 6.7095 6.6324
3.62 6.5557 6.7684 6.6990
3.64 6.4036 6.8343 6.7723
3.66 6.2709 6.9041 6.8508
3.68 6.1849 6.9746 6.9330
3.70 6.1705 7.0434 7.0174
3.72 6.2464 7.1092 7.1028
3.74 6.4208 7.1715 7.1877
3.76 6.6893 7.2301 7.2706
3.78 7.0349 7.2846 7.3495
3.80 7.4295 7.3341 7.4221
3.82 7.8381 7.3777 7.4868
3.84 8.2241 7.4153 7.5425
3.86 8.5543 7.4480 7.5888
3.88 8.8034 7.4786 7.6255
3.90 8.9555 7.5113 7.6526
3.92 9.0043 7.5505 7.6703
3.94 8.9543 7.5996 7.6791
3.96 8.8211 7.6601 7.6808
3.98 8.6321 7.7307 7.6780
4.00 8.4231 7.8084 7.6745
4.02 8.2316 7.8894 7.6745
4.04 8.0860 7.9703 7.6820
4.06 7.9972 8.0489 7.7003
4.08 7.9561 8.1245 7.7319
4.10 7.9396 8.1970 7.7781
4.12 7.9222 8.2668 7.8389
4.14 7.8889 8.3343 7.9134
4.16 7.8429 8.3996 7.9997
4.18 7.8043 8.4626 8.0965
4.20 7.8028 8.5230 8.2027
4.22 7.8670 8.5807 8.3179
4.24 8.0139 8.6351 8.4416
4.26 8.2439 8.6855 8.5722
4.28 8.5395 8.7312 8.7068
4.30 8.8681 8.7718 8.8406
4.32 9.1887 8.8082 8.9680
4.34 9.4599 8.8426 9.0834
4.36 9.6475 8.8787 9.1825
4.38 9.7318 8.9211 9.2624
4.40 9.7103 8.9744 9.3226
4.42 9.5979 9.0418 9.3653
4.44 9.4228 9.1250 9.3949
4.46 9.2213 9.2233 9.4172
4.48 9.0316 9.3343 9.4386
4.50 8.8884 9.4541 9.4645
4.52 8.8182 9.5774 9.4982
4.54 8.8348 9.6990 9.5405
4.56 8.9360 9.8138 9.5909
4.58 9.1032 9.9182 9.6477
4.60 9.3042 10.0101 9.7097
4.62 9.5023 10.0900 9.7763
```

Each is summed from zero, a row standing for 0.01 eV on either side, and the table gives the photon energy by which the area reaches each value. Areas are used since the mesh leaves spikes in the curve itself.

| Area under ε₂ from zero (eV) | Reached at rest by (eV) | At 300 K, pattern 1 (eV) | At 300 K, pattern 2 (eV) | Shift (meV) |
| --- | --- | --- | --- | --- |
| 0.01 | 1.637 | 1.388 | 1.402 | −242 ± 7 |
| 0.03 | 1.723 | 1.478 | 1.498 | −235 ± 10 |
| 0.1 | 1.869 | 1.617 | 1.655 | −233 ± 19 |
| 0.3 | 2.040 | 1.807 | 1.859 | −207 ± 26 |
| 1 | 2.424 | 2.187 | 2.234 | −214 ± 24 |
| 3 | 2.966 | 2.762 | 2.813 | −179 ± 26 |

The area in each window, in eV, shows how the motion changes the absorption there.

| Window (eV) | At rest | At 300 K |
| --- | --- | --- |
| 1.0 to 1.5 | 0.0003 | 0.0339 ± 0.0035 |
| 1.5 to 2.0 | 0.2396 | 0.5346 ± 0.0483 |
| 2.0 to 2.5 | 0.9662 | 1.3208 ± 0.0371 |
| 2.5 to 3.0 | 1.9444 | 2.0725 ± 0.0265 |
| 3.0 to 3.5 | 2.4280 | 2.7748 ± 0.0292 |
| 3.5 to 4.0 | 3.6970 | 3.5752 ± 0.0022 |
| 4.0 to 4.5 | 4.2934 | 4.2890 ± 0.0190 |

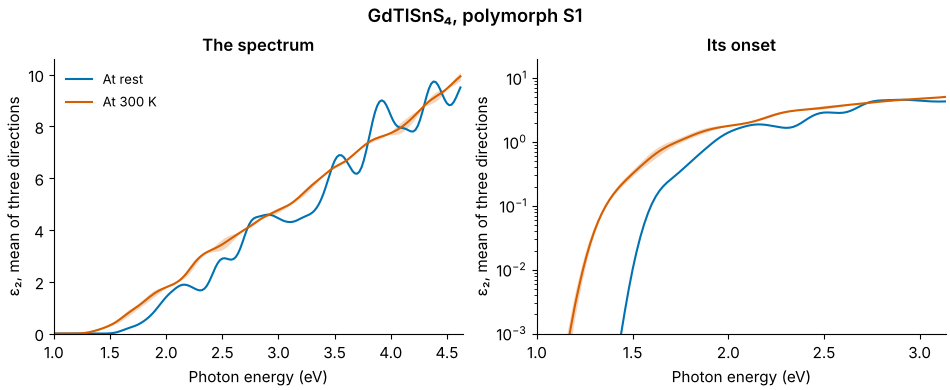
The imaginary part of the permittivity in a supercell of 84 atoms, at rest and displaced as at 300 K, on a linear and a logarithmic scale. The shading spans the two pairs of arrangements. Both curves have the same Gaussian smearing of 0.1 eV.

### Limits

The mesh's least gap at rest is 1.63 eV, against 1.22 eV at the wave vectors where the gap's shift is followed. A mesh this coarse can leave false peaks in either curve, and no finer one was tried.

The smallest areas can follow the smearing's tail and each arrangement's outermost levels, whose least gaps on the mesh are 1.34, 1.44, 1.38 and 1.46 eV. Those depend on the supercell's size, so these shifts aren't the gap's.

Electrons and holes don't interact, the gap is that of r²SCAN+rVV10+U, and spin–orbit coupling, thermal expansion and polar waves longer than the supercell are left out.

The bars are half the difference between two pairs of arrangements, and at least one in the last digit. They cover sampling alone, and two pairs can agree by chance.

The displacements are those of PET-MAD's harmonic phonons, and DFT's restoring work on them is 1.37 times the harmonic one.

### Wall time and hardware

VASP, r²SCAN+rVV10+U with spin, self-consistent density and optical spectrum of a supercell of 84 atoms: a median of 132 min of wall time each (125 to 170 over 5 runs, to the nearest minute), on 60 virtual x86-64 CPUs of shared hosts, with one rank on each or on every other one
